# Bound pairs of defects: Mn5Co3F26, polymorph F2

The nominal charges in Mn5Co3F26 are Mn +4, Co +2 and F -1.

Defects of opposite charge attract, and two antisites that undo each other can sit side by side. So the cheapest neutral exchanges or pairs of vacancies were put in one cell and relaxed, the first on its chosen site and the second on the nearest site of its kind. A vacancy near its own interstitial wasn't tried. Such a pair may heal, but where it doesn't it can be much cheaper than the two apart. Such a cell is neutral, but its dipole still meets its images. That is taken away as for two point charges, of the size that the two have when apart, in the static permittivity, and half of it joins the error bar, taken at their nominal charges if those are larger.

The supercell of 68 atoms, the settings of VASP's r²SCAN+rVV10+U, the formation energy and the crystal's chemical potentials are those of the native point defects. There the perfect cell's energy was −520.6010 eV, and the band edges gave E_v = −0.375 eV and a gap of 1.25 eV.

## The Co-on-Mn antisite with the Mn-on-Co antisite

The two sites are 3.65 Å apart in the perfect crystal. VASP printed this energy after each step of the relaxation, in eV, and then these last iterations.

```
   1 F= -.52025392E+03 E0= -.52025392E+03  d E =-.206277E-55  mag=    28.0011
   1 F= -.52042605E+03 E0= -.52042605E+03  d E =-.520426E+03  mag=    28.0000
   2 F= -.52048917E+03 E0= -.52048917E+03  d E =-.520489E+03  mag=    28.0000
   3 F= -.52049815E+03 E0= -.52049815E+03  d E =-.520498E+03  mag=    28.0000
   4 F= -.52050044E+03 E0= -.52050044E+03  d E =-.520500E+03  mag=    28.0000
   5 F= -.52049876E+03 E0= -.52049876E+03  d E =-.520499E+03  mag=    28.0000
   6 F= -.52050119E+03 E0= -.52050119E+03  d E =-.520501E+03  mag=    28.0000
   7 F= -.52049730E+03 E0= -.52049730E+03  d E =-.520497E+03  mag=    28.0000
   8 F= -.52050237E+03 E0= -.52050237E+03  d E =-.520502E+03  mag=    28.0000
   9 F= -.52050187E+03 E0= -.52050187E+03  d E =-.520502E+03  mag=    28.0000
  10 F= -.52050333E+03 E0= -.52050333E+03  d E =-.520503E+03  mag=    28.0000
  11 F= -.52050387E+03 E0= -.52050387E+03  d E =-.520504E+03  mag=    28.0000
  12 F= -.52050433E+03 E0= -.52050433E+03  d E =-.520504E+03  mag=    28.0000
   1 F= -.52050535E+03 E0= -.52050535E+03  d E =-.844225E-12  mag=    28.0000

       N       E                     dE             d eps       ncg     rms          rms(c)
...
DAV:   8    -0.520506902692E+03    0.15719E-02   -0.25646E-03  1536   0.308E-01    0.120E-01
DAV:   9    -0.520506228298E+03    0.67439E-03   -0.19177E-03  1328   0.227E-01    0.119E-01
DAV:  10    -0.520506052123E+03    0.17618E-03   -0.12477E-03  1288   0.133E-01    0.919E-02
DAV:  11    -0.520505517165E+03    0.53496E-03   -0.44660E-04   736   0.218E-01    0.635E-02
DAV:  12    -0.520505309215E+03    0.20795E-03   -0.10994E-03  1176   0.169E-01    0.625E-02
DAV:  13    -0.520505352996E+03   -0.43781E-04   -0.78357E-04  1056   0.971E-02
   1 F= -.52050535E+03 E0= -.52050535E+03  d E =-.844225E-12  mag=    28.0000

  free  energy   TOTEN  =      -520.50535300 eV
  energy  without entropy=     -520.50535300  energy(sigma->0) =     -520.50535300
```

With the other k-point the same atoms gave this.

```
   1 F= -.52055127E+03 E0= -.52055127E+03  d E =-.217010E-24  mag=    28.0001
```

Among the native defects, the two relaxed states gave these values.

| State | E_defect − E_perfect (eV) | Far atoms' constant (V) | E_corr (eV) | E_f against the pure elements, at E_F = 0 (eV) |
|---|---|---|---|---|
| Co-on-Mn antisite at 0 | 4.210 | 0.000 | 0.000 | 1.95 |
| Mn-on-Co antisite at 0 | −4.121 | 0.000 | 0.000 | −1.86 |

The pair's cell lies −520.5054 − (−520.6010) = 0.096 eV from the perfect one, and its largest force ended at 0.147 eV/Å. The relaxation and the second sampling of k took 28 min of wall time on 16 CPU cores. Far apart the two are cheapest at charges 0 and 0, where they cost (4.210) + (0.000) + (−4.121) + (0.000) = 0.089 eV, counting each one's difference and its correction. Their binding energy is 0.089 − (0.096) = −0.01 ± 0.30 eV, where a positive value means that they attract. The error bar covers the k-points, the corrections and the three relaxations, and leaves out strain between images and the functional. An exchange adds and removes nothing, so the pair costs 0.10 eV under any conditions.

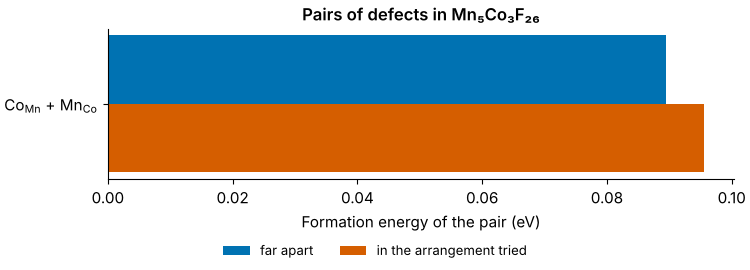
Each neutral pair's formation energy with its two defects far apart, and with the second on the nearest site of its kind to the first one's chosen site, which needn't be the closest pair in the crystal. The difference is their binding energy. A subscript is the site.

One arrangement of each pair was tried: the first defect on its chosen site, and the second on the nearest to that, which needn't be its own best. Another may bind more strongly.
